# Local structure and the atoms' vibrations: Mn3VSb3O13, polymorph F3

The nominal charges in Mn3VSb3O13 are Mn +2, V +5, Sb +5 and O -2.

The phonons here are calculated in the learned interatomic potential that was used for the structure search.

Total scattering and X-ray absorption fine structure see distances between atoms, blurred by vibration. Neighbours tend to move together, so the blur is less than their separate motions would give. For two atoms joined by the unit vector d, the mean square relative displacement is σ² = d·U₁·d + d·U₂·d − 2⟨(d·u₁)(d·u₂)⟩, where U is an atom's own mean square displacement and the last term is summed over all the phonons with their phases.

Polymorph F3's values are those of ordering F3-1 (P1, 20 atoms) alone. It stands for 100% of the weight at 300 K, which is its own and that of any other orderings that weren't calculated and are assigned to it. It is periodic, so disorder among the sites isn't included.

## Polymorph F3

The phonons are the learned potential's, from a supercell of 3560 atoms and a mesh of 12×12×6 wave vectors. Distances are those of its static structure, with no thermal expansion.

### Near contacts

Each row is a set of contacts that symmetry makes equal, in the first shell of its two elements. Two elements are listed if their shortest distance is within 1.25 times the larger of their nearest-neighbour distances. A shell ends at the widest gap in their distances that begins within 1.35 times the shortest. σ² is in Å². The last column is the share of the two atoms' separate motion at 300 K that their moving together removes.

| Pair | Length (Å) | In the primitive cell | σ² at 20 K | σ² at 100 K | σ² at 200 K | σ² at 300 K | σ² at 450 K | σ² at 600 K | Correlation |
| --- | --- | --- | --- | --- | --- | --- | --- | --- | --- |
| V–O | 1.668 | 1 | 0.0016 | 0.0016 | 0.0017 | 0.0017 | 0.0019 | 0.0022 | 78% |
| V–O | 1.932 | 1 | 0.0026 | 0.0026 | 0.0028 | 0.0032 | 0.0040 | 0.0049 | 63% |
| V–O | 1.959 | 1 | 0.0029 | 0.0030 | 0.0033 | 0.0039 | 0.0050 | 0.0062 | 56% |
| V–O | 2.047 | 1 | 0.0032 | 0.0032 | 0.0036 | 0.0043 | 0.0056 | 0.0070 | 54% |
| V–O | 2.092 | 1 | 0.0032 | 0.0033 | 0.0038 | 0.0046 | 0.0060 | 0.0076 | 48% |
| V–O | 2.096 | 1 | 0.0035 | 0.0036 | 0.0043 | 0.0053 | 0.0071 | 0.0090 | 39% |
| Mn–O | 1.860 | 1 | 0.0022 | 0.0022 | 0.0024 | 0.0028 | 0.0035 | 0.0042 | 63% |
| Mn–O | 1.877 | 1 | 0.0023 | 0.0023 | 0.0025 | 0.0028 | 0.0034 | 0.0041 | 67% |
| Mn–O | 1.939 | 1 | 0.0028 | 0.0028 | 0.0031 | 0.0036 | 0.0046 | 0.0057 | 60% |
| Mn–O | 2.057 | 1 | 0.0026 | 0.0027 | 0.0032 | 0.0038 | 0.0050 | 0.0062 | 52% |
| Mn–O | 2.068 | 1 | 0.0034 | 0.0036 | 0.0044 | 0.0055 | 0.0074 | 0.0095 | 38% |
| Mn–O | 2.073 | 1 | 0.0027 | 0.0028 | 0.0033 | 0.0040 | 0.0052 | 0.0066 | 48% |
| Mn–O | 2.088 | 1 | 0.0029 | 0.0031 | 0.0038 | 0.0048 | 0.0064 | 0.0082 | 49% |
| Mn–O | 2.091 | 1 | 0.0032 | 0.0033 | 0.0039 | 0.0047 | 0.0063 | 0.0080 | 55% |
| Mn–O | 2.109 | 1 | 0.0032 | 0.0034 | 0.0042 | 0.0054 | 0.0073 | 0.0093 | 52% |
| Mn–O | 2.118 | 1 | 0.0033 | 0.0035 | 0.0043 | 0.0054 | 0.0073 | 0.0093 | 55% |
| Mn–O | 2.122 | 1 | 0.0034 | 0.0037 | 0.0049 | 0.0063 | 0.0086 | 0.0111 | 53% |
| Mn–O | 2.166 | 1 | 0.0036 | 0.0039 | 0.0049 | 0.0062 | 0.0085 | 0.0109 | 48% |
| Mn–O | 2.216 | 1 | 0.0049 | 0.0054 | 0.0071 | 0.0094 | 0.0133 | 0.0173 | 34% |
| Mn–O | 2.238 | 1 | 0.0044 | 0.0050 | 0.0070 | 0.0093 | 0.0131 | 0.0171 | 16% |
| Mn–O | 2.252 | 1 | 0.0046 | 0.0050 | 0.0067 | 0.0088 | 0.0124 | 0.0161 | 36% |
| Mn–O | 2.260 | 1 | 0.0044 | 0.0048 | 0.0062 | 0.0081 | 0.0113 | 0.0147 | 34% |
| Sb–O | 1.923 | 1 | 0.0018 | 0.0018 | 0.0019 | 0.0021 | 0.0025 | 0.0030 | 72% |
| Sb–O | 1.925 | 1 | 0.0018 | 0.0018 | 0.0019 | 0.0021 | 0.0025 | 0.0030 | 71% |
| Sb–O | 1.946 | 1 | 0.0019 | 0.0019 | 0.0020 | 0.0022 | 0.0027 | 0.0033 | 67% |
| Sb–O | 1.949 | 1 | 0.0019 | 0.0019 | 0.0020 | 0.0022 | 0.0027 | 0.0033 | 70% |
| Sb–O | 1.955 | 1 | 0.0019 | 0.0019 | 0.0021 | 0.0024 | 0.0029 | 0.0036 | 66% |
| Sb–O | 1.958 | 1 | 0.0020 | 0.0020 | 0.0021 | 0.0023 | 0.0028 | 0.0034 | 69% |
| Sb–O | 1.970 | 1 | 0.0020 | 0.0020 | 0.0021 | 0.0024 | 0.0029 | 0.0035 | 67% |
| Sb–O | 1.976 | 1 | 0.0020 | 0.0020 | 0.0022 | 0.0024 | 0.0030 | 0.0036 | 67% |
| Sb–O | 1.991 | 1 | 0.0020 | 0.0021 | 0.0022 | 0.0026 | 0.0032 | 0.0039 | 66% |
| Sb–O | 1.994 | 1 | 0.0022 | 0.0022 | 0.0024 | 0.0027 | 0.0034 | 0.0042 | 60% |
| Sb–O | 2.005 | 1 | 0.0022 | 0.0022 | 0.0024 | 0.0027 | 0.0034 | 0.0042 | 65% |
| Sb–O | 2.007 | 1 | 0.0022 | 0.0022 | 0.0024 | 0.0028 | 0.0035 | 0.0043 | 63% |
| Sb–O | 2.010 | 1 | 0.0022 | 0.0022 | 0.0024 | 0.0027 | 0.0034 | 0.0042 | 63% |
| Sb–O | 2.011 | 1 | 0.0022 | 0.0023 | 0.0025 | 0.0028 | 0.0036 | 0.0044 | 62% |
| Sb–O | 2.012 | 1 | 0.0024 | 0.0024 | 0.0027 | 0.0031 | 0.0040 | 0.0050 | 62% |
| Sb–O | 2.028 | 1 | 0.0023 | 0.0023 | 0.0025 | 0.0028 | 0.0036 | 0.0045 | 59% |
| Sb–O | 2.028 | 1 | 0.0023 | 0.0023 | 0.0025 | 0.0029 | 0.0036 | 0.0045 | 59% |
| Sb–O | 2.029 | 1 | 0.0022 | 0.0023 | 0.0026 | 0.0030 | 0.0039 | 0.0049 | 59% |

Where a shell is narrow, a measurement sees its thermal σ² and the static variance of its lengths added together. By kind, and split at any gap of over 0.2 Å, these are:

| Pair | Contacts in the primitive cell | Mean length (Å) | Static variance (Å²) | Thermal σ² at 20 K (Å²) | At 300 K | Range of lengths (Å) | Range of σ² at 300 K |
| --- | --- | --- | --- | --- | --- | --- | --- |
| V–O from 1.67 Å | 1 | 1.668 | 0.0000 | 0.0016 | 0.0017 | 1.668 to 1.668 | 0.0017 to 0.0017 |
| V–O from 1.93 Å | 5 | 2.025 | 0.0046 | 0.0031 | 0.0042 | 1.932 to 2.096 | 0.0032 to 0.0053 |
| Mn–O | 16 | 2.096 | 0.0140 | 0.0034 | 0.0057 | 1.860 to 2.260 | 0.0028 to 0.0094 |
| Sb–O | 18 | 1.984 | 0.0012 | 0.0021 | 0.0026 | 1.923 to 2.029 | 0.0021 to 0.0031 |

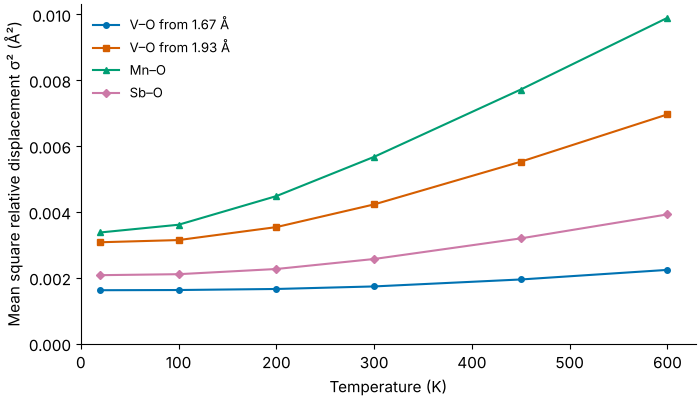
The mean σ² of each kind of near contact in F3. A stiff bond has a small value that rises slowly.

### Pair distribution

Every pair within 13.5 Å adds a Gaussian of variance σ² at its distance. With ρᵢⱼ(r) the pairs of two elements per Å and per atom, each counted from both of its atoms, ρ the atoms per Å³ and w an element's weight, G(r) = Σ wᵢ·wⱼ·ρᵢⱼ(r)/(⟨w⟩²·r) − 4πr·ρ. Here ρ = 1/11.583. For X-rays w is taken as the atomic number, and for neutrons it is the natural element's scattering length in pymatgen's table. That length is negative for Mn and V, whose pairs with the other elements give negative peaks. At 300 K, in 1/Å²:

| r (Å) | X-rays | neutrons |
| --- | --- | --- |
| 1.20 | −1.30 | −1.30 |
| 1.30 | −1.41 | −1.41 |
| 1.40 | −1.52 | −1.52 |
| 1.50 | −1.63 | −1.63 |
| 1.60 | −1.64 | −1.76 |
| 1.70 | −1.60 | −1.91 |
| 1.80 | −1.63 | −2.40 |
| 1.90 | 2.20 | 1.55 |
| 2.00 | 6.34 | 6.89 |
| 2.10 | 1.01 | −3.75 |
| 2.20 | −1.29 | −4.44 |
| 2.30 | −2.03 | −3.42 |
| 2.40 | −2.38 | −2.13 |
| 2.50 | −2.39 | −0.48 |
| 2.60 | −2.39 | 0.08 |
| 2.70 | −2.09 | 3.63 |
| 2.80 | −1.79 | 6.67 |
| 2.90 | −0.67 | 6.67 |
| 3.00 | −0.40 | 3.36 |
| 3.10 | 2.32 | 0.51 |
| 3.20 | 1.02 | −0.55 |
| 3.30 | −1.85 | −1.29 |
| 3.40 | 0.28 | −2.41 |
| 3.50 | 3.27 | −3.21 |
| 3.60 | 4.40 | −2.29 |
| 3.70 | 5.60 | −1.66 |
| 3.80 | 2.00 | −1.26 |
| 3.90 | −1.37 | −0.02 |
| 4.00 | −2.60 | −0.65 |
| 4.10 | −2.27 | −1.86 |
| 4.20 | −1.91 | −2.41 |
| 4.30 | −2.09 | −2.56 |
| 4.40 | −1.79 | −2.69 |
| 4.50 | −0.84 | −2.14 |
| 4.60 | −0.38 | −0.25 |
| 4.70 | −0.45 | 0.19 |
| 4.80 | 1.25 | 0.73 |
| 4.90 | 2.28 | 2.68 |
| 5.00 | −0.15 | 3.20 |
| 5.10 | −0.88 | 3.52 |
| 5.20 | 1.77 | 4.16 |
| 5.30 | −0.15 | 2.37 |
| 5.40 | −1.28 | 1.28 |
| 5.50 | −0.46 | 1.45 |
| 5.60 | 1.05 | 1.67 |
| 5.70 | 0.80 | 0.92 |
| 5.80 | 0.29 | −0.27 |
| 5.90 | −0.71 | −0.87 |
| 6.00 | −0.47 | −0.78 |
| 6.10 | 0.87 | −0.09 |
| 6.20 | 1.88 | −0.21 |
| 6.30 | 2.15 | −1.08 |
| 6.40 | 2.88 | −1.65 |
| 6.50 | 1.00 | −2.25 |
| 6.60 | −1.16 | −2.82 |
| 6.70 | −2.56 | −2.70 |
| 6.80 | −2.76 | −1.95 |
| 6.90 | −1.20 | −0.53 |
| 7.00 | −0.04 | 0.63 |
| 7.10 | −1.02 | −0.43 |
| 7.20 | −1.06 | −0.28 |
| 7.30 | 0.69 | 1.71 |
| 7.40 | 1.55 | 2.54 |
| 7.50 | 0.20 | 1.96 |
| 7.60 | −0.58 | 2.19 |
| 7.70 | −0.39 | 2.71 |
| 7.80 | −0.27 | 2.55 |
| 7.90 | 1.32 | 1.20 |
| 8.00 | 2.23 | −0.04 |

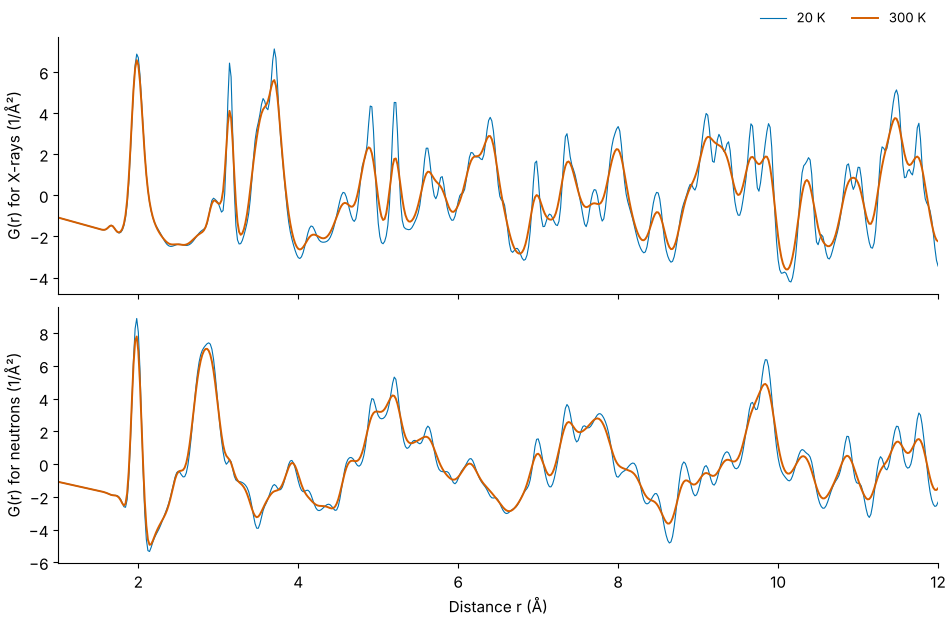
The reduced pair distribution function of F3 at 20 and 300 K, weighted for X-rays and for neutrons. The peaks' widths come from harmonic vibration alone, with no instrument's blur.

### Kinetic energies and isotopes

An atom's kinetic energy K is half of its share of every mode's energy, and its mean force constant is its mass times its mean square angular frequency. K exceeds the classical 3kT/2 by an amount that, when hot, goes as the force constant over the mass, so among one element's sites the stiffest draws the heavy isotopes most. Modes too soft to count elsewhere are given their classical energy here. For a nominal isotope one unit heavier than the element's mean mass m, whether or not it has one, ln β = (K/kT − 3/2)/(m + 1), to first order in the mass. For the first site below at 300 K that is (57.348/25.852 − 1.5)/(16.00 + 1) = 42.26×10⁻³. Between two phases at equilibrium the difference of their 1000 ln β is the vibrational part of the fractionation, per thousand. In the heaviest elements the nucleus's size matters more.

| Element | Atoms | Nearest neighbour (Å) | K at 20 K (meV) | K at 300 K | K at 600 K | Force constant (N/m) | 1000 ln β at 300 K | At 600 K |
| --- | --- | --- | --- | --- | --- | --- | --- | --- |
| O | 1 | 1.923 | 46.766 | 57.348 | 87.714 | 267 | 42.26 | 11.56 |
| O | 1 | 1.860 | 44.424 | 56.588 | 87.452 | 262 | 40.53 | 11.26 |
| O | 1 | 1.949 | 44.710 | 56.394 | 87.244 | 255 | 40.09 | 11.02 |
| O | 1 | 2.010 | 44.766 | 56.179 | 87.055 | 249 | 39.60 | 10.81 |
| O | 1 | 1.668 | 41.794 | 55.925 | 87.358 | 263 | 39.02 | 11.15 |
| O | 1 | 1.994 | 42.026 | 53.761 | 85.600 | 210 | 34.09 | 9.15 |
| O | 1 | 2.005 | 44.939 | 56.301 | 87.124 | 251 | 39.87 | 10.89 |
| O | 1 | 1.970 | 45.660 | 57.112 | 87.650 | 266 | 41.72 | 11.48 |
| O | 1 | 1.959 | 39.002 | 52.162 | 84.719 | 186 | 30.46 | 8.15 |
| O | 1 | 1.946 | 41.969 | 54.603 | 86.230 | 228 | 36.01 | 9.87 |
| O | 1 | 1.939 | 45.267 | 55.969 | 86.871 | 244 | 39.12 | 10.60 |
| O | 1 | 1.976 | 45.291 | 56.791 | 87.453 | 260 | 40.99 | 11.26 |
| O | 1 | 1.877 | 44.361 | 56.387 | 87.267 | 256 | 40.07 | 11.05 |
| V | 1 | 1.668 | 32.520 | 49.410 | 83.353 | 485 | 7.92 | 2.16 |
| Mn | 1 | 2.073 | 17.889 | 42.020 | 79.223 | 147 | 2.24 | 0.58 |
| Mn | 1 | 1.860 | 25.646 | 45.482 | 81.094 | 315 | 4.64 | 1.22 |
| Mn | 1 | 2.057 | 18.576 | 42.266 | 79.354 | 158 | 2.41 | 0.62 |
| Sb | 1 | 1.923 | 22.163 | 44.402 | 80.542 | 590 | 1.77 | 0.47 |
| Sb | 1 | 1.925 | 22.366 | 44.272 | 80.454 | 571 | 1.73 | 0.46 |
| Sb | 1 | 1.946 | 22.707 | 44.434 | 80.545 | 589 | 1.78 | 0.47 |

## Limits

The motion is harmonic, so the peaks are symmetric. These values have no error bar of their own. The potential has no spins, so magnetic order, its heat capacity and its coupling to the lattice are left out. No separate long-range electric term is added to the phonons, so the splitting of longitudinal from transverse optical modes is missing at Γ and rough near it.
